# The electronic properties of each polymorph of CeV3SbF20

The nominal charges in CeV3SbF20 are Ce +3, V +4, Sb +5 and F -1. A search with a learned interatomic potential found its low states, of which a few were chosen to stand for the rest. The states were relaxed in DFT (VASP 6.6.1, r²SCAN+rVV10, PAW, a cutoff of 600 eV, no spin-orbit coupling and no U), keeping their symmetry. They were picked by the potential's energies, as the lowest states of the close polymorphs and of some unlike ones, with samples of the orderings, so some low states are left out. The relaxations used a coarser k-mesh than the final energies and bands. Spins started parallel, so other magnetic orders weren't tried here. A structure is given by its space group, its conventional cell in Å and degrees, and one atom of each site, with its Wyckoff position and fractional coordinates. Wave vectors and meshes refer to the primitive cell that was calculated, which isn't always the one printed. An atom's neighbours are those within 1.2 times the distance of its nearest, with each distance scaled by the two atoms' covalent radii, and any within the sum of those radii.

The states, with their space group (at a looser tolerance than in the listed structures), their energy in meV per atom above the lowest in DFT and in the learned potential, their volume in Å³/atom, and their r²SCAN+rVV10 gap in eV:
S1 (an ordered state), P1: 0.0, 0.0, 13.77, 0.18, spin-polarised
S6 (an ordered state), Pc: +3.3, +3.6, 13.59, 0.14, not fully relaxed, spin-polarised
F1-1 (one ordering of polymorph F1), P1: +4.2, +2.2, 13.81, 0.09, not fully relaxed, spin-polarised
F2-1 (one ordering of polymorph F2), P-1: +4.2, +3.5, 14.22, 0.18, not fully relaxed, spin-polarised
S8 (an ordered state), P1: +6.6, +5.4, 14.37, 0.15, not fully relaxed, spin-polarised
S10 (an ordered state), P1: +7.0, +5.5, 14.17, 0.12, not fully relaxed, spin-polarised
S11 (an ordered state), P1: +7.1, +5.7, 14.21, 0.17, not fully relaxed, spin-polarised
S17 (an ordered state), Cc: +7.4, +7.0, 13.64, 0.18, not fully relaxed, spin-polarised
S9 (an ordered state), P1: +8.1, +5.4, 14.15, 0.09, not fully relaxed, spin-polarised
F3-1 (one ordering of polymorph F3), P1: +9.1, +5.3, 14.28, 0.08, not fully relaxed, spin-polarised
F1-SQS (a special quasirandom structure of polymorph F1), P1: +9.7, +9.9, 13.74, 0.09, not fully relaxed, spin-polarised
F1-2 (an ordering of polymorph F1), P1: +10.7, +9.9, 14.02, 0.07, not fully relaxed, spin-polarised
S37 (an ordered state), P1: +11.2, +9.7, 13.90, 0.11, spin-polarised
S131 (an ordered state), P1: +13.7, +16.2, 13.91, 0.07, spin-polarised
F2-2 (an ordering of polymorph F2), P1: +14.0, +9.9, 14.60, 0.21, not fully relaxed, spin-polarised
F3-2 (an ordering of polymorph F3), P1: +17.6, +13.5, 14.02, 0.06, not fully relaxed, spin-polarised
S155 (an ordered state), P1: +29.3, +17.2, 13.91, 0.02, not fully relaxed, spin-polarised
DFT failed for 2 more states: 1 ran out of time and 1 didn't converge.

The polymorphs in DFT, with the static energy of the lowest state calculated for each, in meV per atom above the lowest of all and then against the competing mixture:
S1: 0.0, -2.5
S6: +3.3, +0.8
F1: +4.2, +1.8
F2: +4.2, +1.8
S8: +6.6, +4.1
S10: +7.0, +4.5
S11: +7.1, +4.6
S17: +7.4, +4.9
S9: +8.1, +5.5
F3: +9.1, +6.6
S37: +11.2, +8.7
S131: +13.7, +11.2
S155: +29.3, +26.8
With the potential's free energies shifted by DFT, the lowest polymorph with DFT and its free energy above the products in meV per atom are S1 at -2.6 at 100 K, S1 at -3.3 at 300 K, S1 at -3.7 at 450 K, S1 at +0.2 at 600 K and F1 at +92.1 at 900 K.

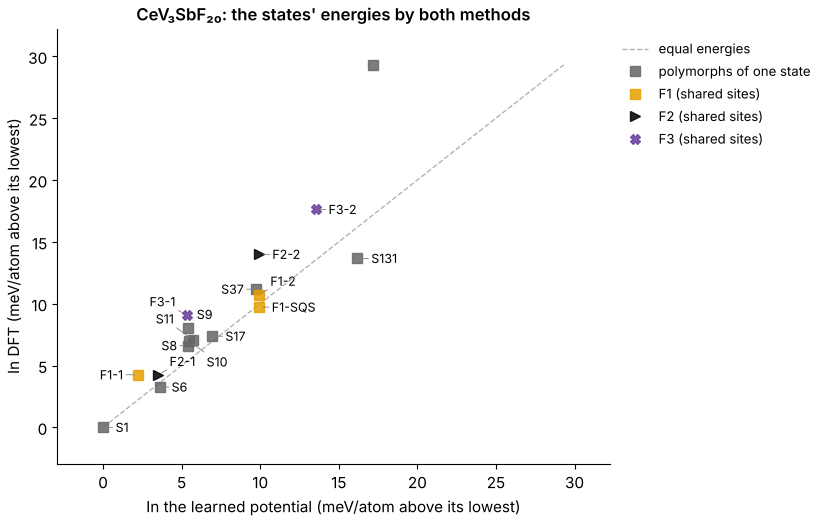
The static energies of the 17 states calculated in r²SCAN+rVV10 against the learned potential's, by polymorph. Both put S1 lowest. After a common shift the two differ by 3.0 meV/atom, as a root mean square.

## Each polymorph's properties

Each polymorph has its own properties, averaged over its own orderings and no others. An ordering's share is the potential's, for all the orderings that it stands for, times the Boltzmann factor of what DFT changes in the energy of its cell. Where one ordering's DFT energy is rough, its polymorph keeps the potential's shares, and DFT moves no weight. An error of 1 meV per atom in a large cell is several kT, so DFT's shares can fall on one ordering by chance, and the average under the potential's own shares follows in brackets. The spread is that over the orderings. The polymorphs' properties are for static structures, with no thermal expansion and no shift of the gap by vibrations.

Polymorph S1, which is taken as one ordered structure:
volume: 13.77 Å³/atom
r²SCAN+rVV10 gap: 0.176 eV
r²SCAN+rVV10 direct gap: 0.176 eV
net moment: 0.160 μB/atom
mean inverse hole mass: 0.02 per electron mass
mean inverse electron mass: 0.05 per electron mass

Polymorph S6, which is taken as one ordered structure:
volume: 13.59 Å³/atom
r²SCAN+rVV10 gap: 0.141 eV
r²SCAN+rVV10 direct gap: 0.142 eV
net moment: 0.160 μB/atom
mean inverse hole mass: 0.00 per electron mass
mean inverse electron mass: 0.06 per electron mass

Polymorph F1 at 100 K: F1-1 100%. That is 1.0 effective orderings, and the weights are the potential's.
volume: 13.81 Å³/atom
r²SCAN+rVV10 gap: 0.092 eV
r²SCAN+rVV10 direct gap: 0.095 eV
net moment: 0.160 μB/atom
mean inverse hole mass: 0.00 per electron mass
mean inverse electron mass: 0.02 per electron mass

Polymorph F1 at 200 K: F1-1 100%. That is 1.0 effective orderings, and the weights are the potential's.
volume: 13.81 Å³/atom
r²SCAN+rVV10 gap: 0.092 eV
r²SCAN+rVV10 direct gap: 0.095 eV
net moment: 0.160 μB/atom
mean inverse hole mass: 0.00 per electron mass
mean inverse electron mass: 0.02 per electron mass

Polymorph F1 at 300 K: F1-1 100%. That is 1.0 effective orderings, and the weights are the potential's.
volume: 13.81 Å³/atom, spread 0.00 (13.81)
r²SCAN+rVV10 gap: 0.092 eV
r²SCAN+rVV10 direct gap: 0.095 eV
net moment: 0.160 μB/atom
mean inverse hole mass: 0.00 per electron mass
mean inverse electron mass: 0.02 per electron mass

Polymorph F1 at 450 K: F1-1 100%. That is 1.0 effective orderings, and the weights are the potential's.
volume: 13.81 Å³/atom, spread 0.00 (13.81)
r²SCAN+rVV10 gap: 0.092 eV, spread 0.000 (0.092)
r²SCAN+rVV10 direct gap: 0.095 eV, spread 0.000 (0.095)
net moment: 0.160 μB/atom
mean inverse hole mass: 0.00 per electron mass
mean inverse electron mass: 0.02 per electron mass, spread 0.00 (0.02)

Polymorph F1 at 600 K: F1-1 100%. That is 1.0 effective orderings, and the weights are the potential's.
volume: 13.81 Å³/atom, spread 0.01 (13.81)
r²SCAN+rVV10 gap: 0.092 eV, spread 0.001 (0.092)
r²SCAN+rVV10 direct gap: 0.095 eV, spread 0.001 (0.095)
net moment: 0.160 μB/atom
mean inverse hole mass: 0.00 per electron mass, spread 0.00 (0.00)
mean inverse electron mass: 0.02 per electron mass, spread 0.00 (0.02)

Polymorph F1 at 750 K: F1-1 100%. That is 1.0 effective orderings, and the weights are the potential's.
volume: 13.81 Å³/atom, spread 0.01 (13.81)
r²SCAN+rVV10 gap: 0.092 eV, spread 0.001 (0.092)
r²SCAN+rVV10 direct gap: 0.095 eV, spread 0.002 (0.095)
net moment: 0.160 μB/atom
mean inverse hole mass: 0.00 per electron mass, spread 0.00 (0.00)
mean inverse electron mass: 0.02 per electron mass, spread 0.00 (0.02)

Polymorph F1 at 900 K: F1-1 99%. That is 1.0 effective orderings, and the weights are the potential's.
volume: 13.82 Å³/atom, spread 0.02 (13.82)
r²SCAN+rVV10 gap: 0.092 eV, spread 0.002 (0.092)
r²SCAN+rVV10 direct gap: 0.095 eV, spread 0.002 (0.095)
net moment: 0.160 μB/atom
mean inverse hole mass: 0.00 per electron mass, spread 0.00 (0.00)
mean inverse electron mass: 0.02 per electron mass, spread 0.00 (0.02)

Polymorph F1 at 1050 K: F1-1 98%, F1-2 2.0%. That is 1.0 effective orderings, and the weights are the potential's.
volume: 13.82 Å³/atom, spread 0.03 (13.82)
r²SCAN+rVV10 gap: 0.091 eV, spread 0.004 (0.091)
r²SCAN+rVV10 direct gap: 0.095 eV, spread 0.004 (0.095)
net moment: 0.160 μB/atom
mean inverse hole mass: 0.00 per electron mass, spread 0.00 (0.00)
mean inverse electron mass: 0.02 per electron mass, spread 0.00 (0.02)

Polymorph F1 at 1200 K: F1-1 97%, F1-2 3.4%. That is 1.1 effective orderings, and the weights are the potential's.
volume: 13.82 Å³/atom, spread 0.04 (13.82)
r²SCAN+rVV10 gap: 0.091 eV, spread 0.004 (0.091)
r²SCAN+rVV10 direct gap: 0.094 eV, spread 0.005 (0.094)
net moment: 0.160 μB/atom
mean inverse hole mass: 0.00 per electron mass, spread 0.00 (0.00)
mean inverse electron mass: 0.02 per electron mass, spread 0.00 (0.02)

Polymorph F1 at 1500 K: F1-1 93%, F1-2 7.4%. That is 1.2 effective orderings, and the weights are the potential's.
volume: 13.83 Å³/atom, spread 0.05 (13.83)
r²SCAN+rVV10 gap: 0.090 eV, spread 0.006 (0.090)
r²SCAN+rVV10 direct gap: 0.093 eV, spread 0.007 (0.093)
net moment: 0.160 μB/atom
mean inverse hole mass: 0.00 per electron mass, spread 0.00 (0.00)
mean inverse electron mass: 0.02 per electron mass, spread 0.00 (0.02)

Polymorph F1 at 1800 K: F1-1 88%, F1-2 12%. That is 1.3 effective orderings, and the weights are the potential's.
volume: 13.84 Å³/atom, spread 0.07 (13.84)
r²SCAN+rVV10 gap: 0.089 eV, spread 0.008 (0.089)
r²SCAN+rVV10 direct gap: 0.092 eV, spread 0.008 (0.092)
net moment: 0.160 μB/atom
mean inverse hole mass: 0.00 per electron mass, spread 0.00 (0.00)
mean inverse electron mass: 0.02 per electron mass, spread 0.00 (0.02)

Polymorph F2 at 100 K: F2-1 100%. That is 1.0 effective orderings, and the weights are the potential's.
volume: 14.22 Å³/atom
r²SCAN+rVV10 gap: 0.185 eV
r²SCAN+rVV10 direct gap: 0.185 eV
net moment: 0.160 μB/atom
mean inverse hole mass: 0.00 per electron mass
mean inverse electron mass: -0.03 per electron mass (negative, so the band's curvature isn't resolved)

Polymorph F2 at 200 K: F2-1 100%. That is 1.0 effective orderings, and the weights are the potential's.
volume: 14.22 Å³/atom
r²SCAN+rVV10 gap: 0.185 eV
r²SCAN+rVV10 direct gap: 0.185 eV
net moment: 0.160 μB/atom
mean inverse hole mass: 0.00 per electron mass
mean inverse electron mass: -0.03 per electron mass (negative, so the band's curvature isn't resolved)

Polymorph F2 at 300 K: F2-1 100%. That is 1.0 effective orderings, and the weights are the potential's.
volume: 14.22 Å³/atom, spread 0.00 (14.22)
r²SCAN+rVV10 gap: 0.185 eV, spread 0.000 (0.185)
r²SCAN+rVV10 direct gap: 0.185 eV, spread 0.000 (0.185)
net moment: 0.160 μB/atom, spread 0.000 (0.160)
mean inverse hole mass: 0.00 per electron mass
mean inverse electron mass: -0.03 per electron mass, spread 0.00 (-0.03) (negative, so the band's curvature isn't resolved)

Polymorph F2 at 450 K: F2-1 100%. That is 1.0 effective orderings, and the weights are the potential's.
volume: 14.22 Å³/atom, spread 0.01 (14.22)
r²SCAN+rVV10 gap: 0.185 eV, spread 0.001 (0.185)
r²SCAN+rVV10 direct gap: 0.185 eV, spread 0.001 (0.185)
net moment: 0.160 μB/atom, spread 0.002 (0.160)
mean inverse hole mass: 0.00 per electron mass, spread 0.00 (0.00)
mean inverse electron mass: -0.03 per electron mass, spread 0.00 (-0.03) (negative, so the band's curvature isn't resolved)

Polymorph F2 at 600 K: F2-1 100%. That is 1.0 effective orderings, and the weights are the potential's.
volume: 14.22 Å³/atom, spread 0.02 (14.22)
r²SCAN+rVV10 gap: 0.185 eV, spread 0.002 (0.185)
r²SCAN+rVV10 direct gap: 0.185 eV, spread 0.002 (0.185)
net moment: 0.160 μB/atom, spread 0.005 (0.160)
mean inverse hole mass: 0.00 per electron mass, spread 0.00 (0.00)
mean inverse electron mass: -0.03 per electron mass, spread 0.00 (-0.03) (negative, so the band's curvature isn't resolved)

Polymorph F2 at 750 K: F2-1 99%, F2-2 1.4%. That is 1.0 effective orderings, and the weights are the potential's.
volume: 14.23 Å³/atom, spread 0.04 (14.23)
r²SCAN+rVV10 gap: 0.185 eV, spread 0.003 (0.185)
r²SCAN+rVV10 direct gap: 0.185 eV, spread 0.003 (0.185)
net moment: 0.159 μB/atom, spread 0.009 (0.159)
mean inverse hole mass: 0.00 per electron mass, spread 0.00 (0.00)
mean inverse electron mass: -0.03 per electron mass, spread 0.01 (-0.03) (negative, so the band's curvature isn't resolved)

Polymorph F2 at 900 K: F2-1 97%, F2-2 3.3%. That is 1.1 effective orderings, and the weights are the potential's.
volume: 14.23 Å³/atom, spread 0.07 (14.23)
r²SCAN+rVV10 gap: 0.186 eV, spread 0.005 (0.186)
r²SCAN+rVV10 direct gap: 0.186 eV, spread 0.005 (0.186)
net moment: 0.157 μB/atom, spread 0.014 (0.157)
mean inverse hole mass: 0.00 per electron mass, spread 0.00 (0.00)
mean inverse electron mass: -0.03 per electron mass, spread 0.01 (-0.03) (negative, so the band's curvature isn't resolved)

Polymorph F2 at 1050 K: F2-1 94%, F2-2 6.1%. That is 1.1 effective orderings, and the weights are the potential's.
volume: 14.24 Å³/atom, spread 0.09 (14.24)
r²SCAN+rVV10 gap: 0.186 eV, spread 0.007 (0.186)
r²SCAN+rVV10 direct gap: 0.187 eV, spread 0.007 (0.187)
net moment: 0.155 μB/atom, spread 0.019 (0.155)
mean inverse hole mass: 0.00 per electron mass, spread 0.00 (0.00)
mean inverse electron mass: -0.03 per electron mass, spread 0.02 (-0.03) (negative, so the band's curvature isn't resolved)

Polymorph F2 at 1200 K: F2-1 90%, F2-2 10%. That is 1.2 effective orderings, and the weights are the potential's.
volume: 14.26 Å³/atom, spread 0.11 (14.26)
r²SCAN+rVV10 gap: 0.188 eV, spread 0.008 (0.188)
r²SCAN+rVV10 direct gap: 0.188 eV, spread 0.008 (0.188)
net moment: 0.152 μB/atom, spread 0.024 (0.152)
mean inverse hole mass: 0.00 per electron mass, spread 0.00 (0.00)
mean inverse electron mass: -0.03 per electron mass, spread 0.02 (-0.03) (negative, so the band's curvature isn't resolved)

Polymorph F2 at 1500 K: F2-1 82%, F2-2 18%. That is 1.4 effective orderings, and the weights are the potential's.
volume: 14.29 Å³/atom, spread 0.14 (14.29)
r²SCAN+rVV10 gap: 0.190 eV, spread 0.011 (0.190)
r²SCAN+rVV10 direct gap: 0.190 eV, spread 0.011 (0.190)
net moment: 0.145 μB/atom, spread 0.031 (0.145)
mean inverse hole mass: 0.00 per electron mass, spread 0.00 (0.00)
mean inverse electron mass: -0.02 per electron mass, spread 0.02 (-0.02) (negative, so the band's curvature isn't resolved)

Polymorph F2 at 1800 K: F2-1 73%, F2-2 27%. That is 1.6 effective orderings, and the weights are the potential's.
volume: 14.32 Å³/atom, spread 0.17 (14.32)
r²SCAN+rVV10 gap: 0.192 eV, spread 0.012 (0.192)
r²SCAN+rVV10 direct gap: 0.193 eV, spread 0.012 (0.193)
net moment: 0.139 μB/atom, spread 0.035 (0.139)
mean inverse hole mass: 0.01 per electron mass, spread 0.00 (0.01)
mean inverse electron mass: -0.02 per electron mass, spread 0.03 (-0.02) (negative, so the band's curvature isn't resolved)

Polymorph S8, which is taken as one ordered structure:
volume: 14.37 Å³/atom
r²SCAN+rVV10 gap: 0.153 eV
r²SCAN+rVV10 direct gap: 0.153 eV
net moment: 0.120 μB/atom
mean inverse hole mass: 0.00 per electron mass
mean inverse electron mass: 0.01 per electron mass

Polymorph S10, which is taken as one ordered structure:
volume: 14.17 Å³/atom
r²SCAN+rVV10 gap: 0.117 eV
r²SCAN+rVV10 direct gap: 0.119 eV
net moment: 0.160 μB/atom
mean inverse hole mass: 0.01 per electron mass
mean inverse electron mass: 0.04 per electron mass

Polymorph S11, which is taken as one ordered structure:
volume: 14.21 Å³/atom
r²SCAN+rVV10 gap: 0.166 eV
r²SCAN+rVV10 direct gap: 0.171 eV
net moment: 0.160 μB/atom
mean inverse hole mass: 0.01 per electron mass
mean inverse electron mass: 0.03 per electron mass

Polymorph S17, which is taken as one ordered structure:
volume: 13.64 Å³/atom
r²SCAN+rVV10 gap: 0.182 eV
r²SCAN+rVV10 direct gap: 0.182 eV
net moment: 0.160 μB/atom
mean inverse hole mass: 0.00 per electron mass
mean inverse electron mass: 0.01 per electron mass

Polymorph S9, which is taken as one ordered structure:
volume: 14.15 Å³/atom
r²SCAN+rVV10 gap: 0.088 eV
r²SCAN+rVV10 direct gap: 0.088 eV
net moment: 0.160 μB/atom
mean inverse hole mass: 0.01 per electron mass
mean inverse electron mass: 0.06 per electron mass

Polymorph F3 at 100 K: F3-1 100%. That is 1.0 effective orderings, and the weights are the potential's.
volume: 14.28 Å³/atom
r²SCAN+rVV10 gap: 0.083 eV
r²SCAN+rVV10 direct gap: 0.084 eV
net moment: 0.119 μB/atom
mean inverse hole mass: -0.01 per electron mass (negative, so the band's curvature isn't resolved)
mean inverse electron mass: 0.13 per electron mass

Polymorph F3 at 200 K: F3-1 100%. That is 1.0 effective orderings, and the weights are the potential's.
volume: 14.28 Å³/atom
r²SCAN+rVV10 gap: 0.083 eV
r²SCAN+rVV10 direct gap: 0.084 eV
net moment: 0.119 μB/atom
mean inverse hole mass: -0.01 per electron mass (negative, so the band's curvature isn't resolved)
mean inverse electron mass: 0.13 per electron mass

Polymorph F3 at 300 K: F3-1 100%. That is 1.0 effective orderings, and the weights are the potential's.
volume: 14.28 Å³/atom
r²SCAN+rVV10 gap: 0.083 eV
r²SCAN+rVV10 direct gap: 0.084 eV
net moment: 0.119 μB/atom
mean inverse hole mass: -0.01 per electron mass (negative, so the band's curvature isn't resolved)
mean inverse electron mass: 0.13 per electron mass

Polymorph F3 at 450 K: F3-1 100%. That is 1.0 effective orderings, and the weights are the potential's.
volume: 14.28 Å³/atom, spread 0.00 (14.28)
r²SCAN+rVV10 gap: 0.083 eV
r²SCAN+rVV10 direct gap: 0.084 eV
net moment: 0.119 μB/atom
mean inverse hole mass: -0.01 per electron mass, spread 0.00 (-0.01) (negative, so the band's curvature isn't resolved)
mean inverse electron mass: 0.13 per electron mass, spread 0.00 (0.13)

Polymorph F3 at 600 K: F3-1 100%. That is 1.0 effective orderings, and the weights are the potential's.
volume: 14.28 Å³/atom, spread 0.00 (14.28)
r²SCAN+rVV10 gap: 0.083 eV, spread 0.000 (0.083)
r²SCAN+rVV10 direct gap: 0.084 eV, spread 0.000 (0.084)
net moment: 0.119 μB/atom, spread 0.000 (0.119)
mean inverse hole mass: -0.01 per electron mass, spread 0.00 (-0.01) (negative, so the band's curvature isn't resolved)
mean inverse electron mass: 0.13 per electron mass, spread 0.00 (0.13)

Polymorph F3 at 750 K: F3-1 100%. That is 1.0 effective orderings, and the weights are the potential's.
volume: 14.28 Å³/atom, spread 0.00 (14.28)
r²SCAN+rVV10 gap: 0.083 eV, spread 0.000 (0.083)
r²SCAN+rVV10 direct gap: 0.084 eV, spread 0.000 (0.084)
net moment: 0.120 μB/atom, spread 0.001 (0.120)
mean inverse hole mass: -0.01 per electron mass, spread 0.00 (-0.01) (negative, so the band's curvature isn't resolved)
mean inverse electron mass: 0.13 per electron mass, spread 0.00 (0.13)

Polymorph F3 at 900 K: F3-1 100%. That is 1.0 effective orderings, and the weights are the potential's.
volume: 14.28 Å³/atom, spread 0.01 (14.28)
r²SCAN+rVV10 gap: 0.083 eV, spread 0.001 (0.083)
r²SCAN+rVV10 direct gap: 0.084 eV, spread 0.000 (0.084)
net moment: 0.120 μB/atom, spread 0.002 (0.120)
mean inverse hole mass: -0.01 per electron mass, spread 0.00 (-0.01) (negative, so the band's curvature isn't resolved)
mean inverse electron mass: 0.13 per electron mass, spread 0.00 (0.13)

Polymorph F3 at 1050 K: F3-1 100%. That is 1.0 effective orderings, and the weights are the potential's.
volume: 14.28 Å³/atom, spread 0.02 (14.28)
r²SCAN+rVV10 gap: 0.083 eV, spread 0.001 (0.083)
r²SCAN+rVV10 direct gap: 0.084 eV, spread 0.001 (0.084)
net moment: 0.120 μB/atom, spread 0.002 (0.120)
mean inverse hole mass: -0.01 per electron mass, spread 0.00 (-0.01) (negative, so the band's curvature isn't resolved)
mean inverse electron mass: 0.13 per electron mass, spread 0.00 (0.13)

Polymorph F3 at 1200 K: F3-1 99%. That is 1.0 effective orderings, and the weights are the potential's.
volume: 14.28 Å³/atom, spread 0.02 (14.28)
r²SCAN+rVV10 gap: 0.083 eV, spread 0.002 (0.083)
r²SCAN+rVV10 direct gap: 0.084 eV, spread 0.001 (0.084)
net moment: 0.120 μB/atom, spread 0.004 (0.120)
mean inverse hole mass: -0.01 per electron mass, spread 0.00 (-0.01) (negative, so the band's curvature isn't resolved)
mean inverse electron mass: 0.13 per electron mass, spread 0.01 (0.13)

Polymorph F3 at 1500 K: F3-1 98%, F3-2 2.3%. That is 1.1 effective orderings, and the weights are the potential's.
volume: 14.27 Å³/atom, spread 0.04 (14.27)
r²SCAN+rVV10 gap: 0.082 eV, spread 0.003 (0.082)
r²SCAN+rVV10 direct gap: 0.084 eV, spread 0.001 (0.084)
net moment: 0.120 μB/atom, spread 0.006 (0.120)
mean inverse hole mass: -0.01 per electron mass, spread 0.01 (-0.01) (negative, so the band's curvature isn't resolved)
mean inverse electron mass: 0.13 per electron mass, spread 0.01 (0.13)

Polymorph F3 at 1800 K: F3-1 95%, F3-2 4.8%. That is 1.1 effective orderings, and the weights are the potential's.
volume: 14.27 Å³/atom, spread 0.06 (14.27)
r²SCAN+rVV10 gap: 0.082 eV, spread 0.004 (0.082)
r²SCAN+rVV10 direct gap: 0.084 eV, spread 0.002 (0.084)
net moment: 0.121 μB/atom, spread 0.009 (0.121)
mean inverse hole mass: -0.01 per electron mass, spread 0.01 (-0.01) (negative, so the band's curvature isn't resolved)
mean inverse electron mass: 0.13 per electron mass, spread 0.01 (0.13)

Polymorph S37, which is taken as one ordered structure:
volume: 13.90 Å³/atom
r²SCAN+rVV10 gap: 0.112 eV
r²SCAN+rVV10 direct gap: 0.114 eV
net moment: 0.160 μB/atom
mean inverse hole mass: 0.00 per electron mass
mean inverse electron mass: 0.02 per electron mass

Polymorph S131, which is taken as one ordered structure:
volume: 13.91 Å³/atom
r²SCAN+rVV10 gap: 0.071 eV
r²SCAN+rVV10 direct gap: 0.080 eV
net moment: 0.160 μB/atom
mean inverse hole mass: 0.01 per electron mass
mean inverse electron mass: 0.08 per electron mass

Polymorph S155, which is taken as one ordered structure:
volume: 13.91 Å³/atom
r²SCAN+rVV10 gap: 0.020 eV
r²SCAN+rVV10 direct gap: 0.027 eV
net moment: 0.120 μB/atom
mean inverse hole mass: 0.07 per electron mass
mean inverse electron mass: 0.01 per electron mass

The average r²SCAN+rVV10 gap of polymorph F1 at 900 K, as each ordering's share times its value:
F1-1: 0.9906 × 0.092 = 0.0910
F1-2: 0.0094 × 0.067 = 0.0006
The sum is 0.0917 over shares of 1.0000, which gives 0.092 eV.

The average r²SCAN+rVV10 gap of polymorph F2 at 900 K, as each ordering's share times its value:
F2-1: 0.9667 × 0.185 = 0.1786
F2-2: 0.0333 × 0.213 = 0.0071
The sum is 0.1857 over shares of 1.0000, which gives 0.186 eV.

The average r²SCAN+rVV10 gap of polymorph F3 at 900 K, as each ordering's share times its value:
F3-1: 0.9987 × 0.083 = 0.0827
F3-2: 0.0013 × 0.065 = 0.0001
The sum is 0.0828 over shares of 1.0000, which gives 0.083 eV.

The mean density of states of polymorph F1 at 300 K, per eV and atom, every 0.2 eV from -8 eV, with each ordering's valence top or Fermi level at 0:
0.41 0.69 0.67 0.27 0.72 1.11 0.97 0.99 1.14 1.09 1.02 0.93 0.96 1.06 1.19 1.36 1.60 1.77 1.99 1.76 1.09 0.63 0.13 0.00 0.00 0.00 0.00 0.00 0.00 0.00 0.00 0.00 0.01 0.06 0.11 0.18 0.23 0.01 0.00 0.04 0.24 0.25 0.30 0.28 0.33 0.67 0.53 0.48 0.97 0.86 0.25 0.39 0.40 0.55 0.28 0.20 0.33 0.39 0.39 0.13 0.11 0.17 0.07 0.00 0.12 0.21 0.26 0.12 0.09 0.01 0.02 0.11 0.23 0.24 0.24 0.25 0.15 0.12 0.22 0.24 0.32 0.22 0.25 0.23 0.16

The mean density of states of polymorph F1 at 900 K, per eV and atom, every 0.2 eV from -8 eV, with each ordering's valence top or Fermi level at 0:
0.41 0.69 0.67 0.27 0.72 1.11 0.98 0.99 1.13 1.09 1.02 0.93 0.96 1.06 1.19 1.36 1.60 1.77 1.99 1.77 1.09 0.63 0.14 0.00 0.00 0.00 0.00 0.00 0.00 0.00 0.00 0.00 0.01 0.06 0.11 0.18 0.23 0.01 0.00 0.04 0.24 0.25 0.30 0.28 0.33 0.67 0.53 0.48 0.97 0.86 0.25 0.39 0.40 0.55 0.28 0.20 0.33 0.39 0.39 0.13 0.11 0.17 0.07 0.00 0.12 0.21 0.26 0.12 0.09 0.01 0.02 0.11 0.22 0.24 0.24 0.25 0.15 0.12 0.22 0.24 0.32 0.22 0.25 0.23 0.16

The mean density of states of polymorph F2 at 300 K, per eV and atom, every 0.2 eV from -8 eV, with each ordering's valence top or Fermi level at 0:
0.38 0.56 0.31 0.45 0.71 0.92 1.10 1.03 0.99 1.01 1.22 1.13 1.04 0.96 0.93 1.13 1.52 1.85 1.93 1.79 1.24 0.78 0.22 0.00 0.00 0.00 0.00 0.00 0.00 0.00 0.00 0.00 0.00 0.00 0.05 0.28 0.19 0.08 0.00 0.03 0.18 0.22 0.28 0.40 0.31 0.54 0.57 0.53 0.64 1.14 0.34 0.44 0.43 0.34 0.35 0.30 0.24 0.38 0.45 0.14 0.16 0.16 0.03 0.00 0.00 0.00 0.00 0.02 0.15 0.13 0.14 0.20 0.42 0.35 0.37 0.30 0.17 0.11 0.20 0.23 0.26 0.21 0.21 0.15 0.21 0.15

The mean density of states of polymorph F2 at 900 K, per eV and atom, every 0.2 eV from -8 eV, with each ordering's valence top or Fermi level at 0:
0.38 0.56 0.31 0.45 0.72 0.92 1.10 1.02 0.99 1.02 1.21 1.13 1.04 0.96 0.93 1.14 1.52 1.85 1.92 1.77 1.24 0.78 0.21 0.01 0.00 0.00 0.00 0.00 0.00 0.00 0.00 0.00 0.00 0.00 0.05 0.28 0.19 0.08 0.00 0.03 0.18 0.22 0.28 0.40 0.30 0.54 0.57 0.53 0.62 1.15 0.35 0.44 0.43 0.34 0.35 0.30 0.24 0.38 0.45 0.14 0.16 0.16 0.03 0.00 0.00 0.00 0.00 0.02 0.15 0.14 0.14 0.19 0.41 0.35 0.36 0.29 0.17 0.11 0.20 0.23 0.26 0.21 0.21 0.15 0.21 0.15

The mean density of states of polymorph F3 at 300 K, per eV and atom, every 0.2 eV from -8 eV, with each ordering's valence top or Fermi level at 0:
0.33 0.51 0.59 0.49 0.67 0.68 0.75 0.92 1.10 1.21 1.18 1.18 1.11 1.07 1.04 1.13 1.47 1.69 1.75 1.67 1.34 0.67 0.21 0.39 0.09 0.00 0.00 0.00 0.00 0.00 0.00 0.00 0.00 0.00 0.03 0.24 0.19 0.09 0.05 0.04 0.23 0.40 0.34 0.20 0.38 0.82 0.66 0.58 0.58 0.65 0.26 0.37 0.43 0.46 0.37 0.26 0.35 0.39 0.21 0.20 0.18 0.17 0.08 0.00 0.00 0.00 0.02 0.08 0.08 0.13 0.22 0.14 0.22 0.24 0.28 0.36 0.31 0.20 0.18 0.25 0.22 0.20 0.28 0.26

The mean density of states of polymorph F3 at 900 K, per eV and atom, every 0.2 eV from -8 eV, with each ordering's valence top or Fermi level at 0:
0.33 0.51 0.59 0.49 0.67 0.68 0.75 0.92 1.10 1.21 1.18 1.18 1.11 1.07 1.04 1.13 1.47 1.69 1.75 1.67 1.34 0.67 0.21 0.39 0.09 0.00 0.00 0.00 0.00 0.00 0.00 0.00 0.00 0.00 0.03 0.24 0.19 0.09 0.05 0.04 0.23 0.40 0.34 0.20 0.38 0.82 0.66 0.58 0.58 0.65 0.26 0.37 0.43 0.46 0.37 0.26 0.35 0.39 0.21 0.20 0.18 0.17 0.08 0.00 0.00 0.00 0.02 0.08 0.08 0.13 0.22 0.14 0.22 0.24 0.28 0.36 0.31 0.20 0.18 0.25 0.22 0.20 0.28 0.26

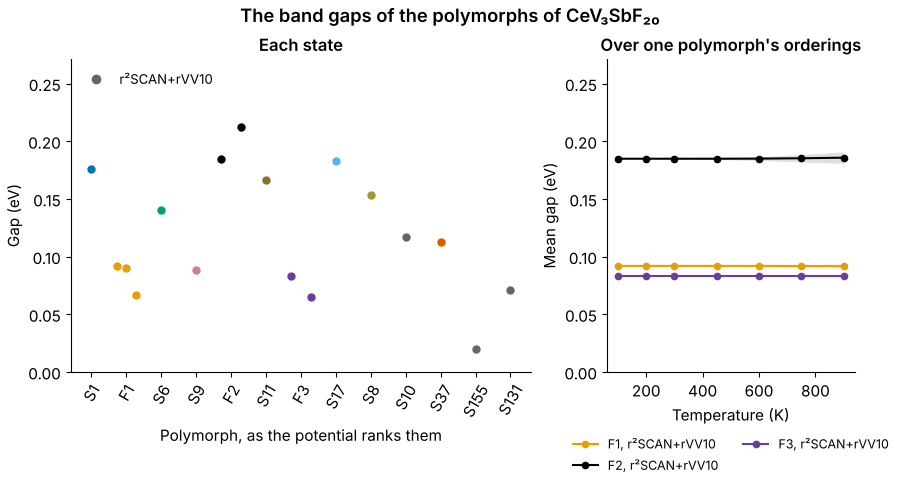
Left, the gaps of each polymorph's states that have DFT; in r²SCAN+rVV10 S1 has 0.18 eV. Right, each polymorph with shared sites averaged over its own static orderings alone, with their spread shaded. In r²SCAN+rVV10 F1 has 0.09 eV at 300 K and 0.09 at 900 K; F2 has 0.18 eV at 300 K and 0.19 at 900 K; F3 has 0.08 eV at 300 K and 0.08 at 900 K.

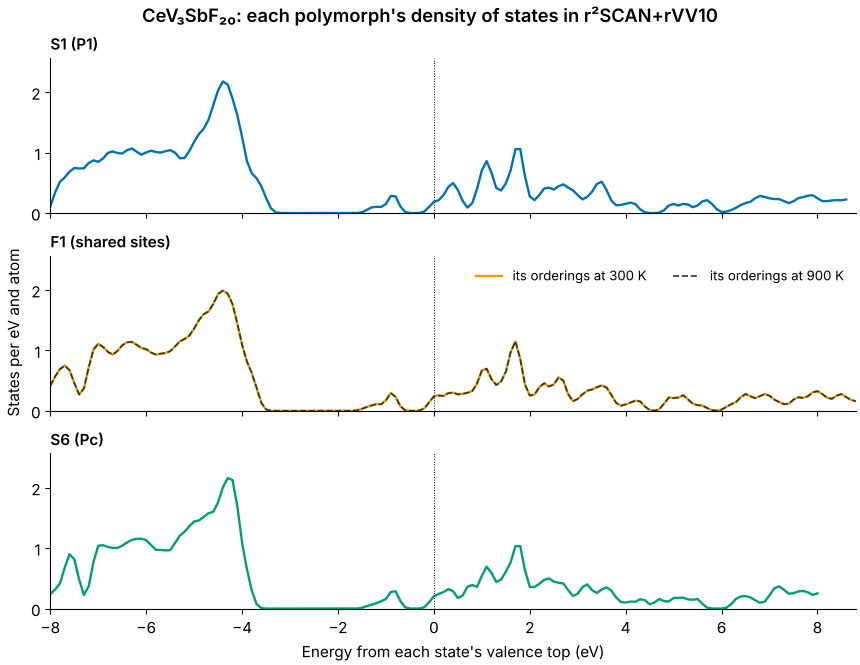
The density of states of S1, F1 and S6, the lowest 3 polymorphs in the potential at 300 K that have DFT. F1 is averaged over its own static orderings, as weighted at 300 and 900 K. Each state's valence top is put at 0, and each is smeared by 0.1 eV.
